# The statistical mechanics of MgTiH2N

The nominal charges in MgTiH2N are Mg +2, Ti +3, H -1 and N -3. This works out the orderings within each of its polymorphs, which polymorph is lowest at each temperature, and whether it would split into other compounds. These energies come from a learned interatomic potential, not from DFT, and are for static structures at zero pressure. Heights are in meV per atom above the lowest state that the search found. A structure is given by its space group, its conventional cell in Å and degrees, and one atom of each site, with its Wyckoff position and fractional coordinates. Wave vectors and meshes refer to the primitive cell that was calculated, which isn't always the one printed. An atom's neighbours are those within 1.2 times the distance of its nearest, with each distance scaled by the two atoms' covalent radii, and any within the sum of those radii.

## Exchanges

The energy in eV to exchange two atoms and relax, from the cheapest to the dearest exchange tried:
In S1, in a cell of 60 atoms: H with N, 2.36 to 4.17; Mg with Ti, 0.78 to 2.25.
In S2, in a cell of 60 atoms: H with N, 2.37 to 4.17; Mg with Ti, 0.77 to 2.22.
In S3, in a cell of 40 atoms: H with N, 2.63 to 3.99; Mg with Ti, 0.67 to 2.23.
In S4, in a cell of 30 atoms: H with N, 2.27 to 3.63; Mg with Ti, 0.76 to 2.28.
In S5, in a cell of 30 atoms: H with N, 2.40 to 5.60; Mg with Ti, 0.36 to 2.67.
In S41, in a cell of 40 atoms: H with N, 2.39 to 5.06; Mg with Ti, 0.55 to 2.63.
In S81, in a cell of 40 atoms: H with N, 2.43 to 5.27; Mg with Ti, 1.02 to 2.71.
In S94, in a cell of 40 atoms: H with N, 1.98 to 5.27; Mg with Ti, 0.70 to 2.66.
In S95, in a cell of 30 atoms: H with N, 2.15 to 5.56; Mg with Ti, 1.01 to 2.73.
In S99, in a cell of 60 atoms: H with N, 1.44 to 6.48; Mg with Ti, 0.60 to 2.64.
In S103, in a cell of 60 atoms: H with N, 2.20 to 3.56; Mg with Ti, 0.70 to 2.31.
In S104, in a cell of 60 atoms: H with N, 2.04 to 3.73; Mg with Ti, 0.59 to 1.85.

## Framework F1

Framework F1 was taken from state S5. In its cell of 30 atoms, Mg and Ti share sites, which gives 924 arrangements. With the shared sites taken as alike it has space group R3m, and 6 symmetry operations map the cell on itself. Symmetry leaves 924 distinct ones, and all were relaxed. In 150 the atoms left the framework as they relaxed.

At 300 K, kT = 0.02585 eV. For F1, the 10 largest terms g exp(−ΔE/kT), with ΔE in eV for the cell of 30 atoms above its lowest ordering, and g the number of arrangements that an ordering stands for:
1 × exp(−0.0000/0.02585) = 1
1 × exp(−0.1399/0.02585) = 0.004472
1 × exp(−0.1755/0.02585) = 0.001128
1 × exp(−0.2915/0.02585) = 1.266e-05
1 × exp(−0.3492/0.02585) = 1.362e-06
1 × exp(−0.3547/0.02585) = 1.099e-06
1 × exp(−0.3690/0.02585) = 6.318e-07
1 × exp(−0.4069/0.02585) = 1.459e-07
1 × exp(−0.4112/0.02585) = 1.234e-07
1 × exp(−0.5083/0.02585) = 2.891e-09
The other 914 orderings add 3.249e-09.
Z = 1.006, so F = −kT ln Z = -0.0001 eV for the cell, or 0.00 meV/atom. The mean ΔE is 0.0008 eV, so S = ln Z + ⟨ΔE⟩/kT = 0.006 + 0.032 = 0.037 k for the cell, against ln 924 = 6.829 k for a random arrangement.

The lowest ordering of F1:
P1; a 3.014, b 3.014, c 34.284, α 87.5, β 87.5, γ 60.0
Mg 0.865 0.185 0.016
Mg 0.494 0.818 0.125
Mg 0.753 0.078 0.347
Mg 0.381 0.703 0.460
Mg 0.308 0.629 0.681
Mg 0.939 0.257 0.794
Ti 0.444 0.768 0.275
Ti 0.134 0.458 0.205
Ti 0.999 0.320 0.610
Ti 0.688 0.009 0.539
Ti 0.556 0.875 0.944
Ti 0.246 0.565 0.873
H 0.474 0.798 0.185
H 0.152 0.476 0.151
H 0.835 0.158 0.102
H 0.522 0.842 0.044
H 0.029 0.350 0.518
H 0.706 0.027 0.485
H 0.055 0.377 0.437
H 0.410 0.735 0.376
H 0.586 0.905 0.852
H 0.613 0.931 0.771
H 0.264 0.582 0.819
H 0.965 0.286 0.710
N 0.788 0.113 0.241
N 0.099 0.424 0.309
N 0.343 0.664 0.575
N 0.654 0.975 0.644
N 0.901 0.220 0.909
N 0.211 0.531 0.978
Mg has 6 or 7 H/N at 1.91–2.17 Å; Ti has 6 or 7 H/N at 1.85–2.13 Å; Ti–Ti contacts of 2.96–3.01 Å.
Volume 8.98 Å³/atom. Energy +2.0 meV/atom.

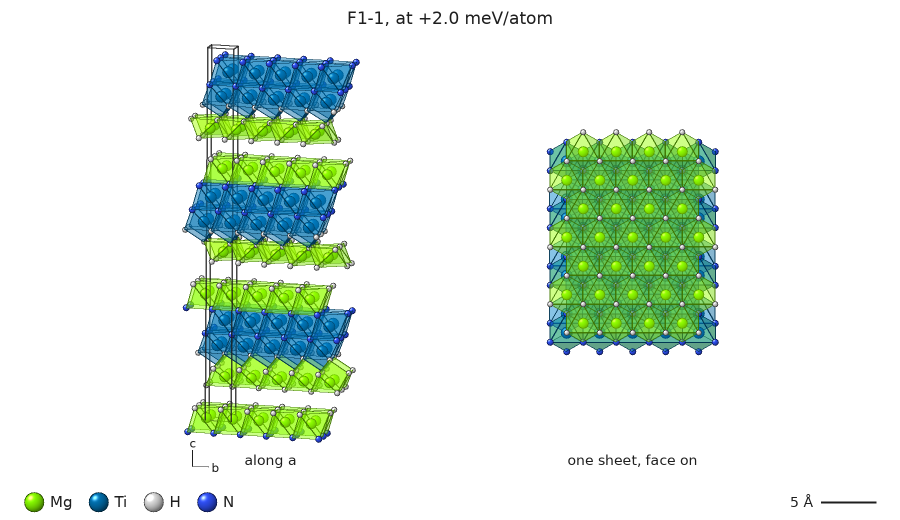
F1-1, at +2.0 meV/atom, seen along a (left) and as one sheet, face on (right), with its conventional cell outlined. Polyhedra are drawn round Mg and Ti.

The special quasirandom structure of F1, relaxed:
Cm; a 5.276, b 3.046, c 34.330, α 90.0, β 92.7, γ 90.0
Mg 2a 0.200 0.500 0.279
Mg 2a 0.965 0.000 0.052
Mg 2a 0.292 0.500 0.580
Mg 2a 0.939 0.500 0.516
Mg 2a 0.881 0.000 0.787
Mg 2a 0.255 0.000 0.908
Ti 2a 0.156 0.500 0.132
Ti 2a 0.345 0.000 0.208
Ti 2a 0.055 0.000 0.350
Ti 2a 0.246 0.500 0.428
Ti 2a 0.111 0.500 0.981
Ti 2a 0.149 0.000 0.656
H 2a 0.172 0.500 0.187
H 2a 0.329 0.000 0.152
H 2a 0.984 0.000 0.114
H 2a 0.140 0.500 0.078
H 2a 0.262 0.500 0.482
H 2a 0.085 0.000 0.448
H 2a 0.907 0.500 0.413
H 2a 0.229 0.500 0.373
H 2a 0.080 0.500 0.882
H 2a 0.039 0.500 0.761
H 2a 0.222 0.000 0.814
H 2a 0.325 0.500 0.687
N 2a 0.022 0.000 0.241
N 2a 0.879 0.500 0.319
N 2a 0.115 0.000 0.549
N 2a 0.974 0.500 0.630
N 2a 0.934 0.000 0.948
N 2a 0.287 0.000 0.015
Mg has 3 or 6 H/N at 1.97–2.23 Å (uncounted ones from 2.12); Ti has 3 to 8 H/N at 1.83–2.12 Å (uncounted ones from 2.05).
Volume 9.18 Å³/atom. Energy +109.9 meV/atom.

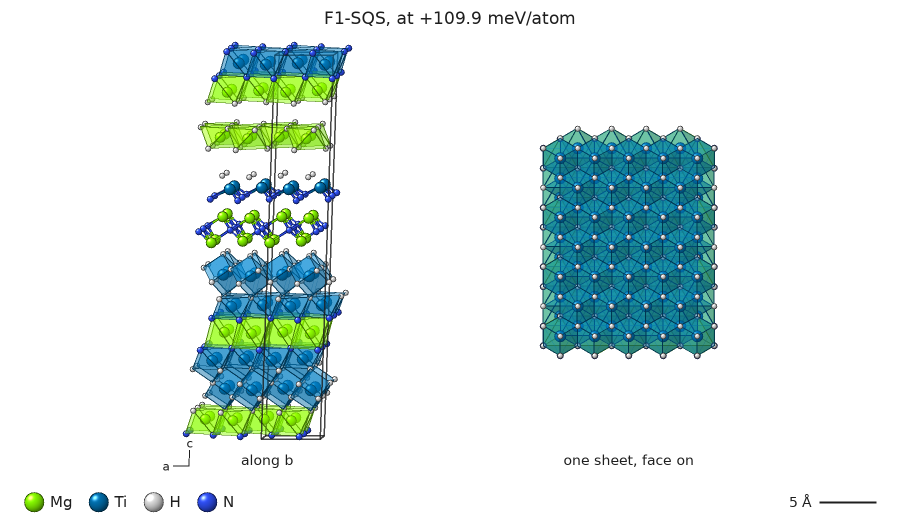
F1-SQS, at +109.9 meV/atom, seen along b (left) and as one sheet, face on (right), with its conventional cell outlined. Polyhedra are drawn round Mg and Ti where four to nine neighbours enclose it.

## Framework F2

Framework F2 was taken from state S41. In its cell of 40 atoms, Mg and Ti share sites, which gives 12870 arrangements. With the shared sites taken as alike it has space group R3m, and 6 symmetry operations map the cell on itself. 576 distinct ones were relaxed. A lattice cluster expansion proposed most of them, by importance sampling, but every energy is the potential's own. In 248 the atoms left the framework as they relaxed.

At 300 K, kT = 0.02585 eV. For F2, the 10 largest terms g exp(−ΔE/kT), with ΔE in eV for the cell of 40 atoms above its lowest ordering, and g the number of arrangements that an ordering stands for:
1 × exp(−0.0000/0.02585) = 1
1 × exp(−0.5465/0.02585) = 6.6e-10
1 × exp(−0.5576/0.02585) = 4.293e-10
1 × exp(−0.6514/0.02585) = 1.142e-11
1 × exp(−0.6570/0.02585) = 9.181e-12
1 × exp(−0.6630/0.02585) = 7.268e-12
1 × exp(−0.6664/0.02585) = 6.392e-12
1 × exp(−0.6877/0.02585) = 2.798e-12
1 × exp(−0.7178/0.02585) = 8.74e-13
1 × exp(−0.7300/0.02585) = 5.443e-13
The other 566 orderings add 2.052e-12.
Z = 1, so F = −kT ln Z = 0.0000 eV for the cell, or 0.00 meV/atom. The mean ΔE is 0.0000 eV, so S = ln Z + ⟨ΔE⟩/kT = 0.000 + 0.000 = 0.000 k for the cell, against ln 12870 = 9.463 k for a random arrangement.

At 900 K, kT = 0.07756 eV. For F2, the 10 largest terms g exp(−ΔE/kT), with ΔE in eV for the cell of 40 atoms above its lowest ordering, and g the number of arrangements that an ordering stands for:
1 × exp(−0.0000/0.07756) = 1
1 × exp(−0.5465/0.07756) = 0.0008707
1 × exp(−0.5576/0.07756) = 0.0007544
1 × exp(−0.6514/0.07756) = 0.0002252
1 × exp(−0.6570/0.07756) = 0.0002094
1 × exp(−0.6630/0.07756) = 0.0001937
1 × exp(−0.6664/0.07756) = 0.0001856
1 × exp(−0.6877/0.07756) = 0.0001409
1 × exp(−0.7178/0.07756) = 9.561e-05
1 × exp(−0.7300/0.07756) = 8.165e-05
The other 566 orderings add 0.0007249.
Z = 1.003, so F = −kT ln Z = -0.0003 eV for the cell, or -0.01 meV/atom. The mean ΔE is 0.0022 eV, so S = ln Z + ⟨ΔE⟩/kT = 0.003 + 0.029 = 0.032 k for the cell, against ln 12870 = 9.463 k for a random arrangement.

For F2 against temperature: the mean energy and the free energy of the arrangements (meV/atom above the lowest state, without vibrations), their entropy and heat capacity (k per atom), the lowest ordering's share, and the Warren–Cowley parameters of nearest shared sites (Mg-Ti), which are negative where unlike neighbours are commoner than by chance. Where the atoms' sizes differ much, that shell can miss the longer bonds, and since the parameters are normalised by the overall composition they can then pass their usual bounds. An ordering's symmetry copies count as arrangements here. A random arrangement's entropy is 0.237 k per atom.
100 K: E +7.2, F +7.2, S 0.000, C 0.000, lowest 100%, α 0.67
200 K: E +7.2, F +7.2, S 0.000, C 0.000, lowest 100%, α 0.67
300 K: E +7.2, F +7.2, S 0.000, C 0.000, lowest 100%, α 0.67
450 K: E +7.2, F +7.2, S 0.000, C 0.000, lowest 100%, α 0.67
600 K: E +7.2, F +7.2, S 0.000, C 0.000, lowest 100%, α 0.67
750 K: E +7.3, F +7.2, S 0.000, C 0.002, lowest 100%, α 0.67
900 K: E +7.3, F +7.2, S 0.001, C 0.006, lowest 100%, α 0.67
1050 K: E +7.4, F +7.2, S 0.002, C 0.015, lowest 99%, α 0.67
1200 K: E +7.7, F +7.2, S 0.005, C 0.030, lowest 97%, α 0.67
1500 K: E +9.0, F +6.9, S 0.016, C 0.071, lowest 90%, α 0.66; 1.1% has left the framework
1800 K: E +11.3, F +6.3, S 0.033, C 0.106, lowest 78%, α 0.66; 2.7% has left the framework

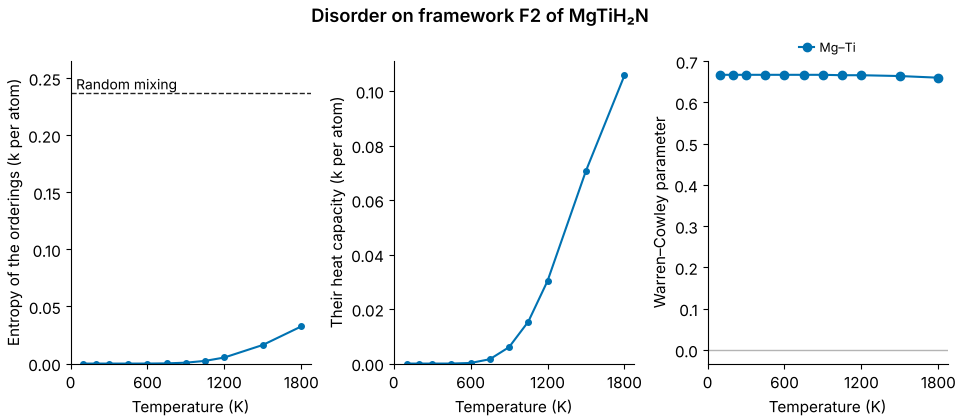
The orderings of framework F2 in equilibrium, without vibrations. Their entropy is 0.000 k per atom at 300 K and 0.001 at 900 K, against 0.237 for random mixing. A negative Warren–Cowley parameter means that unlike neighbours are commoner than by chance.

The lowest ordering of F2:
R3m; a 3.014, b 3.014, c 137.424, α 90.0, β 90.0, γ 120.0
Mg 3a 0.000 0.000 0.273
Mg 3a 0.333 0.667 0.245
Mg 3a 0.333 0.667 0.190
Mg 3a 0.667 0.333 0.162
Mg 3a 0.667 0.333 0.106
Mg 3a 0.000 0.000 0.078
Mg 3a 0.000 0.000 0.021
Mg 3a 0.000 0.000 0.327
Ti 3a 0.333 0.667 0.291
Ti 3a 0.667 0.333 0.309
Ti 3a 0.667 0.333 0.208
Ti 3a 0.000 0.000 0.225
Ti 3a 0.000 0.000 0.124
Ti 3a 0.333 0.667 0.142
Ti 3a 0.333 0.667 0.041
Ti 3a 0.667 0.333 0.058
H 3a 0.000 0.000 0.000
H 3a 0.667 0.333 0.251
H 3a 0.333 0.667 0.266
H 3a 0.667 0.333 0.231
H 3a 0.000 0.000 0.239
H 3a 0.000 0.000 0.167
H 3a 0.667 0.333 0.183
H 3a 0.000 0.000 0.147
H 3a 0.333 0.667 0.155
H 3a 0.333 0.667 0.084
H 3a 0.000 0.000 0.099
H 3a 0.333 0.667 0.064
H 3a 0.667 0.333 0.072
H 3a 0.667 0.333 0.015
H 3a 0.667 0.333 0.036
H 3a 0.333 0.667 0.028
N 3a 0.333 0.667 0.317
N 3a 0.000 0.000 0.300
N 3a 0.667 0.333 0.283
N 3a 0.333 0.667 0.216
N 3a 0.000 0.000 0.199
N 3a 0.667 0.333 0.133
N 3a 0.333 0.667 0.116
N 3a 0.000 0.000 0.050
Mg has 6 H/N at 1.91–2.18 Å; Ti has 6 or 7 H/N at 1.85–2.13 Å; Ti–Ti contacts of 2.96–3.01 Å.
Volume 9.01 Å³/atom. Energy +7.2 meV/atom.

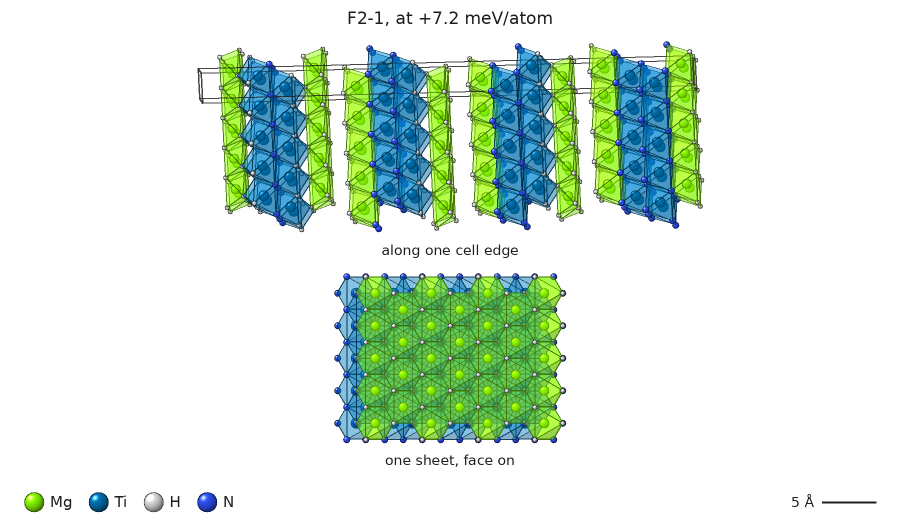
F2-1, at +7.2 meV/atom, seen along one cell edge (above) and as one sheet, face on (below), with its smallest cell outlined. Polyhedra are drawn round Mg and Ti where four to nine neighbours enclose it.

The special quasirandom structure of F2, relaxed:
P1; a 3.013, b 3.013, c 47.445, α 88.2, β 88.2, γ 60.0
Mg 0.628 0.628 0.110
Mg 0.582 0.579 0.255
Mg 0.521 0.516 0.448
Mg 0.826 0.822 0.532
Mg 0.220 0.216 0.343
Mg 0.125 0.120 0.641
Mg 0.388 0.382 0.860
Mg 0.328 0.328 0.006
Ti 0.278 0.278 0.161
Ti 0.978 0.978 0.058
Ti 0.871 0.864 0.396
Ti 0.775 0.769 0.693
Ti 0.090 0.083 0.749
Ti 0.475 0.470 0.589
Ti 0.013 0.014 0.949
Ti 0.738 0.731 0.808
H 0.001 0.001 0.987
H 0.922 0.918 0.236
H 0.604 0.605 0.182
H 0.893 0.889 0.324
H 0.242 0.239 0.274
H 0.165 0.161 0.514
H 0.848 0.843 0.468
H 0.146 0.141 0.573
H 0.487 0.483 0.550
H 0.428 0.420 0.737
H 0.103 0.096 0.710
H 0.410 0.403 0.791
H 0.751 0.744 0.767
H 0.675 0.676 0.962
H 0.715 0.709 0.880
H 0.352 0.353 0.930
N 0.653 0.653 0.033
N 0.304 0.304 0.082
N 0.952 0.952 0.138
N 0.545 0.540 0.372
N 0.196 0.191 0.420
N 0.800 0.795 0.614
N 0.449 0.443 0.671
N 0.063 0.057 0.832
Mg has 6 H/N at 1.93–2.25 Å; Ti has 6 or 7 H/N at 1.80–2.11 Å; Ti–Ti contacts of 3.01 Å.
Volume 9.32 Å³/atom. Energy +94.7 meV/atom.

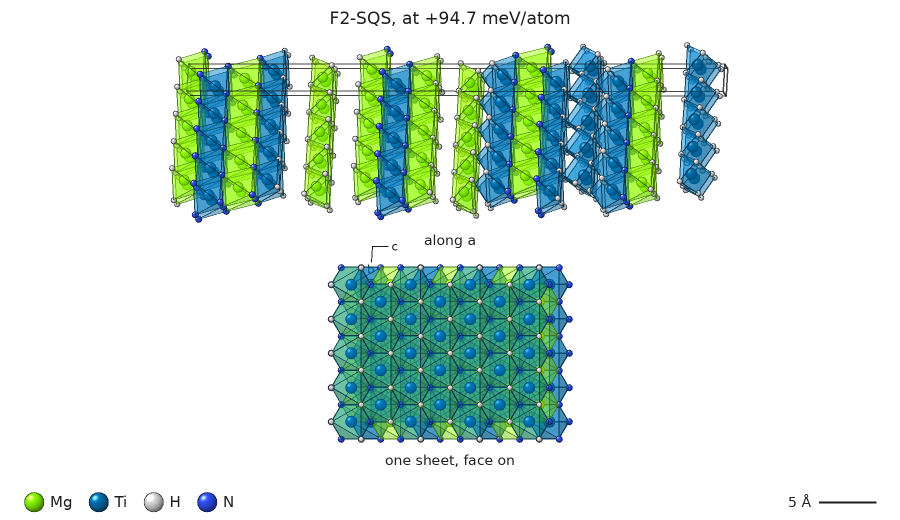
F2-SQS, at +94.7 meV/atom, seen along a (above) and as one sheet, face on (below), with its conventional cell outlined. Polyhedra are drawn round Mg and Ti.

## Framework F3

Framework F3 was taken from state S104. In its cell of 60 atoms, Mg and Ti share sites, which gives 2704156 arrangements. With the shared sites taken as alike it has space group R3m, and 6 symmetry operations map the cell on itself. 738 distinct ones were relaxed. A lattice cluster expansion proposed most of them, by importance sampling, but every energy is the potential's own. In 8 the atoms left the framework as they relaxed.

At 300 K, kT = 0.02585 eV. For F3, the 10 largest terms g exp(−ΔE/kT), with ΔE in eV for the cell of 60 atoms above its lowest ordering, and g the number of arrangements that an ordering stands for:
1 × exp(−0.0000/0.02585) = 1
6 × exp(−0.2731/0.02585) = 0.0001552
6 × exp(−0.3248/0.02585) = 2.094e-05
3 × exp(−0.3256/0.02585) = 1.016e-05
91.3 × exp(−0.4890/0.02585) = 5.567e-07
6 × exp(−0.4194/0.02585) = 5.402e-07
3 × exp(−0.4166/0.02585) = 3.012e-07
6 × exp(−0.4726/0.02585) = 6.894e-08
6 × exp(−0.5455/0.02585) = 4.119e-09
6 × exp(−0.5659/0.02585) = 1.871e-09
The other 728 orderings add 4.787e-09.
Z = 1, so F = −kT ln Z = 0.0000 eV for the cell, or 0.00 meV/atom. The mean ΔE is 0.0001 eV, so S = ln Z + ⟨ΔE⟩/kT = 0.000 + 0.002 = 0.002 k for the cell, against ln 2704156 = 14.810 k for a random arrangement.

The lowest ordering of F3:
R3m; a 3.016, b 3.016, c 68.287, α 90.0, β 90.0, γ 120.0
Mg 3a 0.667 0.333 0.271
Mg 3a 0.000 0.000 0.217
Mg 3a 0.000 0.000 0.109
Mg 3a 0.333 0.667 0.053
Ti 3a 0.667 0.333 0.181
Ti 3a 0.333 0.667 0.312
Ti 3a 0.000 0.000 0.013
Ti 3a 0.333 0.667 0.145
H 3a 0.667 0.333 0.301
H 3a 0.667 0.333 0.231
H 3a 0.333 0.667 0.284
H 3a 0.000 0.000 0.259
H 3a 0.667 0.333 0.024
H 3a 0.000 0.000 0.040
H 3a 0.333 0.667 0.094
H 3a 0.667 0.333 0.065
N 3a 0.333 0.667 0.198
N 3a 0.000 0.000 0.329
N 3a 0.000 0.000 0.163
N 3a 0.667 0.333 0.128
Mg has 6 or 7 H/N at 1.91–2.17 Å; Ti has 6 or 7 H/N at 1.86–2.13 Å; Ti–Ti contacts of 2.95–3.02 Å.
Volume 8.97 Å³/atom. Energy +13.3 meV/atom.

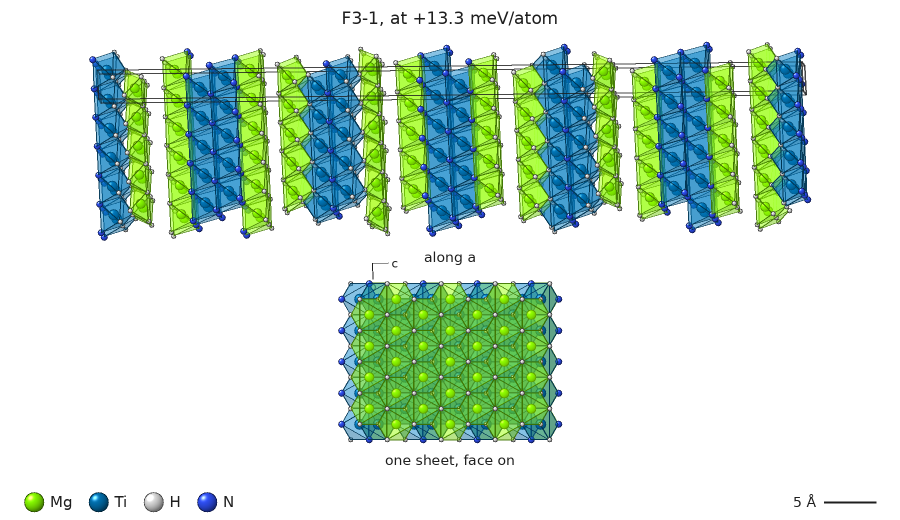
F3-1, at +13.3 meV/atom, seen along a (above) and as one sheet, face on (below), with its conventional cell outlined. Polyhedra are drawn round Mg and Ti.

The special quasirandom structure of F3, relaxed:
P1; a 5.290, b 5.300, c 21.204, α 92.3, β 92.3, γ 119.9
Mg 0.263 0.596 0.796
Mg 0.977 0.310 0.925
Mg 0.213 0.215 0.663
Mg 0.105 0.107 0.319
Mg 0.396 0.392 0.173
Mg 0.854 0.855 0.550
Mg 0.887 0.556 0.664
Mg 0.150 0.816 0.433
Mg 0.555 0.883 0.663
Mg 0.442 0.773 0.319
Mg 0.811 0.135 0.434
Mg 0.724 0.061 0.169
Ti 0.185 0.529 0.552
Ti 0.014 0.014 0.039
Ti 0.479 0.479 0.440
Ti 0.931 0.929 0.802
Ti 0.645 0.645 0.929
Ti 0.777 0.439 0.330
Ti 0.686 0.352 0.039
Ti 0.055 0.721 0.171
Ti 0.595 0.263 0.801
Ti 0.527 0.200 0.553
Ti 0.312 0.978 0.929
Ti 0.341 0.678 0.039
H 0.308 0.641 0.892
H 0.229 0.563 0.705
H 0.935 0.268 0.831
H 0.252 0.236 0.770
H 0.024 0.353 0.073
H 0.048 0.032 0.126
H 0.449 0.425 0.271
H 0.070 0.405 0.199
H 0.964 0.958 0.891
H 0.902 0.902 0.710
H 0.615 0.609 0.836
H 0.902 0.587 0.770
H 0.687 0.693 0.072
H 0.718 0.390 0.128
H 0.070 0.740 0.265
H 0.743 0.745 0.198
H 0.624 0.297 0.891
H 0.568 0.232 0.712
H 0.277 0.948 0.836
H 0.601 0.933 0.771
H 0.364 0.030 0.072
H 0.363 0.708 0.127
H 0.754 0.106 0.273
H 0.390 0.054 0.199
N 0.865 0.213 0.604
N 0.332 0.328 0.982
N 0.191 0.188 0.491
N 0.115 0.457 0.372
N 0.520 0.517 0.606
N 0.995 0.664 0.981
N 0.813 0.482 0.494
N 0.784 0.768 0.373
N 0.213 0.865 0.604
N 0.658 0.992 0.982
N 0.483 0.806 0.491
N 0.471 0.146 0.373
Mg has 3 to 8 H/N at 1.85–2.27 Å (uncounted ones from 2.06); Ti has 3 to 8 H/N at 1.82–2.33 Å (uncounted ones from 2.06); Ti–Ti contacts of 2.91–3.04 Å.
Volume 8.56 Å³/atom. Energy +72.6 meV/atom.

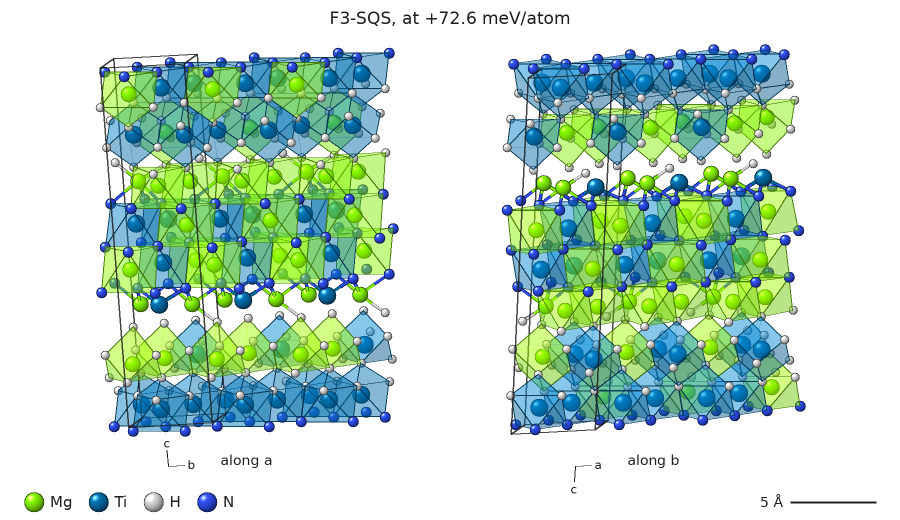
F3-SQS, at +72.6 meV/atom, seen along a (left) and along b (right), with its conventional cell outlined. Polyhedra are drawn round Mg and Ti where four to nine neighbours enclose it.

## Competing phases

106 phases of these elements were relaxed in the same potential. They are known or predicted structures, some with an element swapped. The lowest mixture of them with the composition MgTiH2N, by shares of the atoms, with formation energies in eV per atom:
0.6000 of MgH2 (P42/mnm), -0.2526
0.4000 of TiN (Fm-3m), -1.7738
The mixture's formation energy is -0.8611 and that of the lowest state of MgTiH2N is -0.7999 eV per atom, so the crystal lies 61.1 meV/atom above the mixture at 0 K, without zero-point energy. At 0 K in this potential, MgTiH2N is unstable against decomposition into MgH2 and TiN. A competing phase that the list lacks would raise that height.

Other phases, with the space group that each started in, its formation energy in eV per atom and its height in meV per atom above that mixture's plane, which isn't unique, as the mixture has fewer phases than elements:
MgTi5N6 (C2/m) -1.669, 0
H2 (Cmce) 0.000, 0
H2 (I4/mmm) 0.001, +1
MgH2 (Pbcn) -0.251, +1
H2 (P63/mmc) 0.003, +3
H2 (I4/mmm) 0.003, +4
MgH4N2 (I41/acd) -0.541, +5
MgTi3N4 (Cmmm) -1.606, +10
MgTi4N5 (Immm) -1.636, +12
Mg3H3N (Pm-3m) -0.520, +23
MgH2 (Pa-3) -0.217, +35
MgH4N2 (P21/c) -0.505, +40
MgTiN2 (R-3m) -1.410, +48
Mg2HN (I41/amd) -0.699, +62
MgH4N2 (I41/amd) -0.479, +67
MgHN (P6/m) -0.691, +72
Ti6HN5 (C2/m) -1.572, +74
TiN (R3m) -1.684, +90
Ti20H2N17 (C2/m) -1.610, +91
MgTiN2 (I41/amd) -1.368, +91
H3N (P213) -0.287, +95
H3N (P212121) -0.284, +98
Ti5HN4 (Immm) -1.520, +101
Ti6N5 (C2/m) -1.690, +106
Mg2HN (Pmmn) -0.652, +110
MgTiN2 (Pnma) -1.337, +122
Ti10HN8 (P-1) -1.582, +124
Ti4HN3 (Cmmm) -1.455, +128
Mg7TiH16 (Fm-3m) -0.174, +131
MgHN (Pnma) -0.629, +134
Mg3TiH8 (Pm-3m) -0.203, +155
Mg2HN (R-3m) -0.605, +156
Mg2HN (Fd-3m) -0.595, +166
Ti3HN2 (Immm) -1.351, +167
MgTiH4 (P4/mmm) -0.291, +172
Mg4TiN4 (P-1) -1.066, +175
MgTi3H8 (Pm-3m) -0.391, +176
Mg3N2 (Ia-3) -0.885, +182
MgTi7H16 (Fm-3m) -0.432, +188
TiH2 (Fm-3m) -0.476, +196
TiH2 (I4/mmm) -0.476, +196
Ti4N3 (Cmmm) -1.603, +205
Ti2HN (P3m1) -1.176, +215
Ti3H3N (R-3) -0.848, +235
Mg3N2 (R-3c) -0.828, +239
Ti2H5 (R-3m) -0.333, +243
Mg3N2 (P63/mmc) -0.819, +248
Ti4N5 (I4/m) -1.494, +253
Ti4H7 (P-43m) -0.458, +276
Ti2HN (I41/amd) -1.088, +303
Ti3H5 (C2/m) -0.450, +306
Ti3N2 (R-3m) -1.514, +308
Ti3N2 (R-3c) -1.465, +357
Ti2H3 (Pn-3m) -0.434, +373
Ti2H3 (P42/mcm) -0.430, +376
Ti8N5 (P-4m2) -1.437, +393
Ti4HN2 (I-42d) -1.177, +413
Ti3H4 (Fd-3m) -0.374, +490
Ti4H5 (P-42m) -0.399, +498
Ti4H3N (P2/c) -0.701, +499
Ti5H6 (C2/m) -0.387, +530
Ti5H4N (I4/m) -0.627, +534
Ti2N (P42/mnm) -1.319, +536
Ti2N (I41/amd) -1.304, +551
Ti3HN (Pmm2) -0.891, +626
TiH (P42/mmc) -0.369, +640
Ti4H2N (Cmmm) -0.727, +644
TiH (Fm-3m) -0.300, +709
Mg (P63/mmc) 0.000, +758
Ti6HN2 (P-31m) -0.926, +759
Mg (P63/mmc) 0.007, +765
Ti5N2 (C2/c) -1.095, +783
Mg (Im-3m) 0.030, +787
Mg (I4/mmm) 0.030, +787
Ti6H5 (C2/m) -0.268, +832
Ti4HN (I41md) -0.766, +834
Ti4H3 (P-42m) -0.282, +871
Mg15Ti (P-6m2) 0.043, +880
Ti3N (P6322) -0.969, +927
Ti3H2 (C2/m) -0.245, +965
Mg7Ti (Fm-3m) 0.090, +1005
Ti8HN2 (C2/m) -0.731, +1014
Ti6HN (R-3) -0.573, +1132
Ti2H (Pn-3m) -0.208, +1137
Ti8H2N (P-3m1) -0.464, +1142
Ti4N (Cmmm) -0.773, +1147
Ti2H (R-3m) -0.183, +1162
Mg2Ti (P-3m1) 0.055, +1233
Ti5H2 (Cmmm) -0.141, +1300
MgTi (Cmme) 0.042, +1430
MgTi (Pmmn) 0.071, +1458
N2 (Pa-3) 0.000, +1530
N2 (P213) 0.000, +1530
N2 (P42/mnm) 0.000, +1530
N2 (R-3c) 0.002, +1532
MgTi2 (I4/mmm) 0.051, +1648
MgTi2 (C2/m) 0.073, +1671
Ti8H (P-3m1) -0.050, +1744
MgTi5 (P-6m2) 0.062, +1869
Ti (P63/mmc) 0.000, +2017
Ti (P6/mmm) 0.010, +2027
Ti (Fm-3m) 0.069, +2086

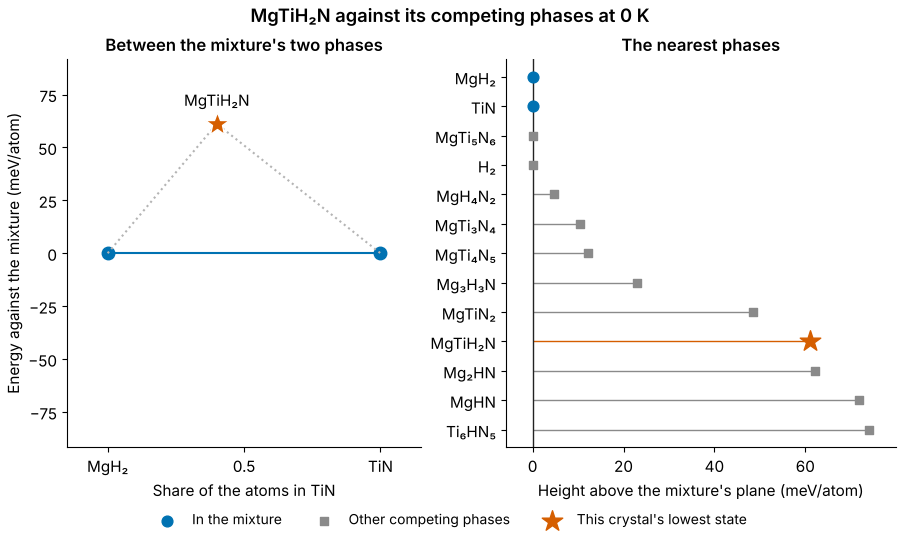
At 0 K the lowest state of MgTiH2N lies 61.1 meV/atom above the lowest mixture of the competing phases that were tried, which by shares of the atoms is 60% MgH2 and 40% TiN. On the right, the lowest form of each nearby phase is set against a plane through the mixture's energies. With fewer phases than elements that plane isn't unique, so the other phases' heights depend on its choice.

## The polymorphs against temperature

A polymorph is one ordered structure, or one framework with all its orderings, and states of nearly the same structure count as one. Its free energy is its static energy, with the free energy of its own orderings if it has any, plus harmonic vibrations, which for a framework are interpolated between those of up to three orderings. The symmetry copies of a framework's lowest ordering don't count as entropy in it. Polymorphs don't mix: at each temperature the crystal takes the one of lowest free energy. The harmonic estimate flatters floppy frameworks, above all when hot, and knows nothing of melting. Orderings are worked out for only a few frameworks at most, so any other polymorph has no entropy of mixing, and its free energy is an upper bound.

The polymorphs in order of free energy at 300 K, with the space group (at a tolerance of its own, so it can differ from the other tables') and the volume in Å³/atom of the lowest state, and the energy in meV per atom above the products: static, and then the free energy at 100, 300, 600 and 900 K:
S1, Cc, 8.87: +61.1; +69.5, +70.7, +92.6, +182.8 (orderings of one framework, which takes in F1)
F2, R3m, 9.01: +68.4; +76.4, +76.9, +97.8, +187.3 (orderings of one framework)
S81, P1, 9.52: +71.0; +78.4, +80.3, +103.3, +194.6
S94, Pm, 9.51: +73.3; +79.3, +80.9, +103.2, +193.7
S95, P1, 9.53: +73.5; +80.1, +82.0, +104.7, +195.7
F3, R3m, 8.97: +74.5; +82.3, +83.0, +104.1, +193.2 (orderings of one framework)
S142, P1, 9.53: +77.9; +83.1, +84.6, +106.5, +196.4 (its lowest state is S140)
S99, P1, 9.74: +73.8; +83.9, +85.0, +107.2, +198.0
S144, R3, 9.49: +78.2; +84.9, +86.1, +107.9, +198.0 (vibrations borrowed from the most alike state)
S114, R3m, 9.23: +75.8; +85.9, +86.9, +108.8, +199.5 (vibrations borrowed from the most alike state)
S175, P1, 9.74: +80.5; +86.0, +87.5, +109.6, +199.8 (vibrations borrowed from the most alike state)
S161, P1, 9.50: +79.3; +86.0, +87.6, +109.9, +200.4
S220, P3m1, 8.66: +83.9; +93.5, +94.7, +116.6, +207.2 (vibrations borrowed from the most alike state)
S505, P3m1, 9.21: +96.0; +103.5, +104.3, +125.2, +214.6 (vibrations borrowed from the most alike state)

Would MgTiH2N split into other compounds? At each temperature in K, its lowest polymorph, that polymorph's free energy in meV per atom above the products', so that it splits where this is positive, and the reaction:
0 (static): S1, +61.1; MgTiH2N → MgH2 + TiN
100: S1, +69.5; MgTiH2N → MgH2 + TiN
200: S1, +69.9; MgTiH2N → MgH2 + TiN
300: S1, +70.7; MgTiH2N → MgH2 + TiN
450: S1, +72.6; MgTiH2N → MgH2 + TiN
600: S1, +92.6; MgTiH2N → TiN + Mg + H2 (gas)
750: S1, +137.9; MgTiH2N → TiN + Mg + H2 (gas)
900: S1, +182.8; MgTiH2N → TiN + Mg + H2 (gas)

In this potential, at 100, 200, 300 and 450 K MgTiH2N is unstable, and would split into MgH2 and TiN; at 600, 750 and 900 K it is unstable, and would split into Mg, TiN and H2 gas. The products are the lowest mixture of the competing phases at each temperature, as ordered harmonic solids or ideal gases at 1 bar. There are no liquids, so a temperature at which a gas appears is rough. They form no solid solutions, which flatters a hot crystal. Nothing here says how fast it would split.

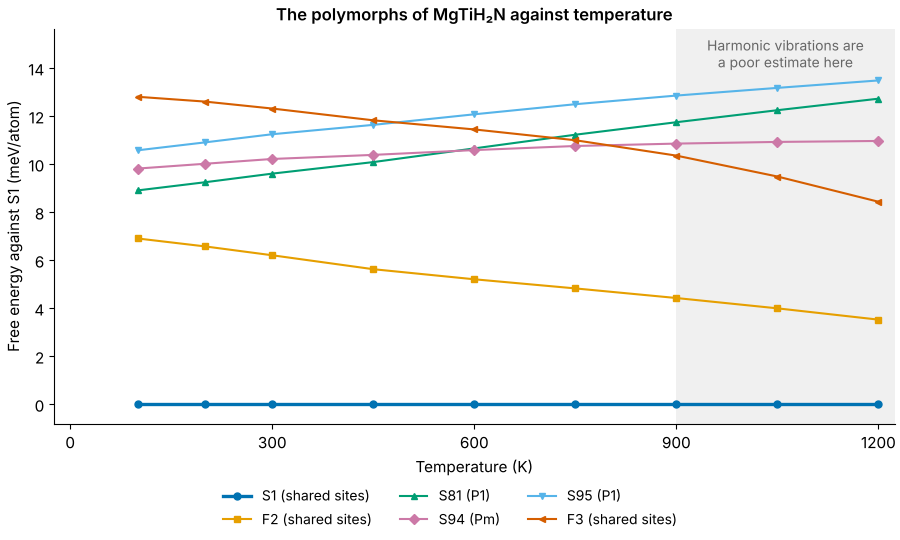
The free energies of the 6 polymorphs that come nearest to the lowest at some temperature up to 900 K, each with harmonic vibrations and any orderings of its own. The lowest is S1 from 100 to 900 K. The next is F2 at 300 K, 6.2 meV/atom higher, and F2 at 900 K, 4.4 meV/atom higher.

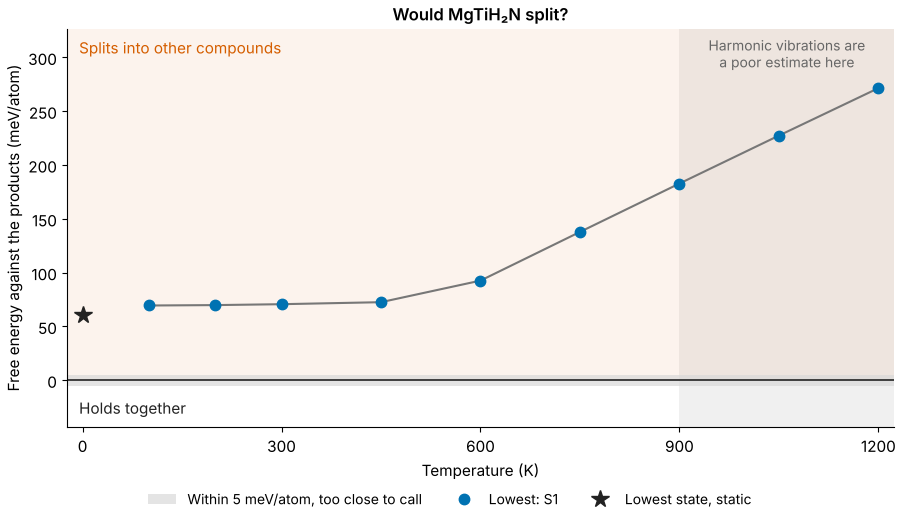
The free energy of the lowest polymorph against the lowest products at each temperature, in the learned potential with harmonic vibrations on both sides. It lies at +70.7 meV/atom at 300 K and +182.8 at 900 K. The products are MgH2 and TiN at 300 K, and Mg, TiN and H2 gas at 900 K. They form no solid solutions, and nothing is allowed to melt.
